# Absorption with the atoms in motion: KLuBr4, polymorph S2

The nominal charges in KLuBr4 are K +1, Lu +3 and Br -1.

## Absorption with the atoms in motion, of KLuBr4 in polymorph S2

Structure: S2 (P21/c), 24 atoms

Displacing a supercell's atoms lets light drive transitions that the static crystal forbids, by momentum or by symmetry, and it shifts and smears the allowed ones. So the independent-particle spectrum of the main supercell of 48 atoms, from the calculation of the gap against temperature, is compared at rest and as displaced for 300 K. Each is VASP's, in r²SCAN+rVV10 at the held density, on a 3×3×2 mesh of 9 distinct wave vectors, with Gaussians of 0.1 eV. It is used up to 6.86 eV, within which the empty bands cover every transition. The density comes from one wave vector and the mesh need not have the crystal's symmetry, so directions that should be alike can differ a little.

### At rest

The least gap on the mesh is 4.7075 eV. VASP printed these diagonal components:

```
  frequency dependent IMAGINARY DIELECTRIC FUNCTION (independent particle, no local field effects) density-density
     E(ev)      X         Y         Z
    4.000000    0.000000    0.000000    0.000000
    4.100000    0.000000    0.000000    0.000000
    4.200000    0.000000    0.000000    0.000000
    4.300000    0.000000    0.000000    0.000000
    4.400000    0.000000    0.000000    0.000000
    4.500000    0.000000    0.000000    0.000000
    4.600000    0.000005    0.000007    0.000010
    4.700000    0.000928    0.001003    0.001197
    4.800000    0.029076    0.030276    0.028695
    4.900000    0.200655    0.253120    0.218507
    5.000000    0.506584    0.944478    0.808845
    5.100000    0.905729    1.914804    1.681973
    5.200000    1.236958    2.157562    2.205505
    5.300000    1.600005    2.420750    2.403246
    5.400000    2.405725    3.469483    2.573507
    5.500000    2.856840    3.911087    3.074571
    5.600000    3.303923    4.086377    3.942217
    5.700000    4.170001    4.486681    4.985920
    5.800000    4.848094    4.568962    5.215812
    5.900000    4.800933    3.784182    5.115185
    6.000000    4.724451    3.124097    5.366574
    6.100000    4.391799    2.665000    4.090378
    6.200000    4.213042    2.559213    3.106905
    6.300000    3.856968    2.436194    2.968473
    6.400000    3.282988    2.356126    2.635190
    6.500000    2.666503    2.252174    2.251920
    6.600000    2.507555    2.210844    2.274866
    6.700000    2.274598    2.002546    2.259150
    6.800000    2.312664    2.000549    2.140047
```

### At 300 K, pattern 1, forward

The least gap on the mesh is 4.2753 eV. VASP printed these diagonal components:

```
  frequency dependent IMAGINARY DIELECTRIC FUNCTION (independent particle, no local field effects) density-density
     E(ev)      X         Y         Z
    4.000000    0.000000    0.000001    0.000001
    4.100000    0.000006    0.000072    0.000051
    4.200000    0.000140    0.001376    0.000740
    4.300000    0.001077    0.006055    0.002973
    4.400000    0.007293    0.031884    0.020358
    4.500000    0.024331    0.130640    0.083359
    4.600000    0.048961    0.284788    0.150339
    4.700000    0.114332    0.568183    0.357932
    4.800000    0.243805    0.852451    0.669215
    4.900000    0.401580    1.162424    1.019610
    5.000000    0.628340    1.565506    1.386383
    5.100000    0.930936    1.896341    1.696282
    5.200000    1.288297    2.294919    2.062531
    5.300000    1.721464    2.869446    2.635096
    5.400000    2.220714    3.295247    3.193189
    5.500000    2.867075    3.609203    3.548450
    5.600000    3.406994    3.810624    3.816362
    5.700000    3.829800    3.973321    4.103338
    5.800000    4.284932    4.223120    4.324099
    5.900000    4.401215    3.952192    4.198080
    6.000000    4.228974    3.433279    3.949031
    6.100000    4.153405    3.074749    3.767792
    6.200000    3.803944    2.817511    3.455283
    6.300000    3.479939    2.536203    3.080390
    6.400000    3.188910    2.470916    2.792359
    6.500000    2.871904    2.452277    2.645584
    6.600000    2.696350    2.408534    2.589146
    6.700000    2.739400    2.619330    2.579802
    6.800000    2.772259    2.898929    2.550252
```

### At 300 K, pattern 1, reversed

The least gap on the mesh is 4.4111 eV. VASP printed these diagonal components:

```
  frequency dependent IMAGINARY DIELECTRIC FUNCTION (independent particle, no local field effects) density-density
     E(ev)      X         Y         Z
    4.000000    0.000000    0.000000    0.000000
    4.100000    0.000000    0.000000    0.000000
    4.200000    0.000010    0.000002    0.000003
    4.300000    0.000348    0.000218    0.000222
    4.400000    0.005392    0.005964    0.003909
    4.500000    0.051246    0.055742    0.024629
    4.600000    0.175376    0.208878    0.106843
    4.700000    0.275213    0.393285    0.285210
    4.800000    0.446922    0.600276    0.548911
    4.900000    0.729365    0.944520    0.965363
    5.000000    1.003635    1.567244    1.423466
    5.100000    1.385153    2.083702    1.882299
    5.200000    1.893280    2.422696    2.267000
    5.300000    2.383281    2.903429    2.762099
    5.400000    2.634160    3.255407    3.191242
    5.500000    2.865091    3.313633    3.430038
    5.600000    3.388773    3.333385    3.895753
    5.700000    4.063492    3.461411    4.225374
    5.800000    4.480947    3.366539    4.560665
    5.900000    4.406413    2.975666    4.486509
    6.000000    4.174588    2.716003    4.299997
    6.100000    4.092276    2.614510    3.999656
    6.200000    4.116980    2.501660    3.451269
    6.300000    3.687638    2.463759    3.099836
    6.400000    3.124826    2.427221    2.822525
    6.500000    2.789538    2.372128    2.533978
    6.600000    2.461423    2.359896    2.462845
    6.700000    2.458811    2.512163    2.477103
    6.800000    2.513042    2.801785    2.689971
```

### At 300 K, pattern 2, forward

The least gap on the mesh is 4.2552 eV. VASP printed these diagonal components:

```
  frequency dependent IMAGINARY DIELECTRIC FUNCTION (independent particle, no local field effects) density-density
     E(ev)      X         Y         Z
    4.000000    0.000002    0.000004    0.000003
    4.100000    0.000186    0.000353    0.000345
    4.200000    0.002651    0.005267    0.007447
    4.300000    0.009049    0.020479    0.042876
    4.400000    0.020881    0.091324    0.114729
    4.500000    0.076201    0.301169    0.333864
    4.600000    0.178104    0.454764    0.707418
    4.700000    0.280486    0.583540    0.884484
    4.800000    0.436138    0.802234    0.895589
    4.900000    0.706153    1.123184    1.090017
    5.000000    0.975621    1.358049    1.624328
    5.100000    1.232301    1.741667    2.158455
    5.200000    1.668106    2.028687    2.365609
    5.300000    2.089525    2.324534    2.428539
    5.400000    2.509407    2.788328    2.783036
    5.500000    3.000313    3.207701    3.320500
    5.600000    3.559526    3.602413    3.802545
    5.700000    3.953455    3.731432    4.084549
    5.800000    4.010714    3.392914    4.150193
    5.900000    4.017361    2.976809    4.102742
    6.000000    4.174768    2.838371    3.811618
    6.100000    4.219672    2.862729    3.397345
    6.200000    3.903457    2.804685    3.030257
    6.300000    3.637464    2.695155    2.796766
    6.400000    3.390792    2.553594    2.800887
    6.500000    3.026855    2.543827    2.995689
    6.600000    2.634523    2.528664    2.925696
    6.700000    2.394152    2.608120    2.761759
    6.800000    2.376021    2.736330    2.800361
```

### At 300 K, pattern 2, reversed

The least gap on the mesh is 4.4590 eV. VASP printed these diagonal components:

```
  frequency dependent IMAGINARY DIELECTRIC FUNCTION (independent particle, no local field effects) density-density
     E(ev)      X         Y         Z
    4.000000    0.000000    0.000000    0.000000
    4.100000    0.000000    0.000000    0.000000
    4.200000    0.000001    0.000039    0.000002
    4.300000    0.000072    0.002741    0.000198
    4.400000    0.001341    0.035199    0.005052
    4.500000    0.007927    0.137423    0.036928
    4.600000    0.032522    0.196422    0.096038
    4.700000    0.134701    0.299708    0.277599
    4.800000    0.328724    0.608015    0.633587
    4.900000    0.566602    0.849605    0.867272
    5.000000    0.934197    1.169836    1.133250
    5.100000    1.365922    1.754960    1.606049
    5.200000    1.814286    2.391998    2.074104
    5.300000    2.256683    3.018177    2.546371
    5.400000    2.673662    3.574363    3.135455
    5.500000    2.951653    3.933936    3.652177
    5.600000    3.287197    4.222336    4.034342
    5.700000    3.710322    4.135801    4.258086
    5.800000    4.007048    3.680693    4.089179
    5.900000    4.392286    3.305666    3.906825
    6.000000    4.488992    3.122007    3.880425
    6.100000    4.202888    2.860497    3.733790
    6.200000    3.787525    2.600333    3.567424
    6.300000    3.408830    2.532144    3.327382
    6.400000    3.058646    2.506376    2.949700
    6.500000    2.902831    2.524456    2.873043
    6.600000    2.730882    2.628901    2.897121
    6.700000    2.673987    2.790137    2.838282
    6.800000    2.607851    3.020057    2.803450
```

### The onset and the weight

VASP's data file has the same curves more finely. Averaged over the three directions, over steps of 0.02 eV, and over each pair of arrangements, they are:

```
E (eV), at rest, pattern 1, pattern 2
4.08 0.0000 0.0000 0.0001
4.10 0.0000 0.0000 0.0001
4.12 0.0000 0.0000 0.0003
4.14 0.0000 0.0001 0.0006
4.16 0.0000 0.0001 0.0010
4.18 0.0000 0.0002 0.0017
4.20 0.0000 0.0004 0.0026
4.22 0.0000 0.0005 0.0038
4.24 0.0000 0.0008 0.0054
4.26 0.0000 0.0010 0.0074
4.28 0.0000 0.0014 0.0097
4.30 0.0000 0.0018 0.0126
4.32 0.0000 0.0025 0.0161
4.34 0.0000 0.0037 0.0207
4.36 0.0000 0.0055 0.0266
4.38 0.0000 0.0084 0.0344
4.40 0.0000 0.0126 0.0450
4.42 0.0000 0.0185 0.0587
4.44 0.0000 0.0263 0.0762
4.46 0.0000 0.0361 0.0975
4.48 0.0000 0.0480 0.1220
4.50 0.0000 0.0618 0.1490
4.52 0.0000 0.0774 0.1770
4.54 0.0000 0.0951 0.2045
4.56 0.0000 0.1149 0.2306
4.58 0.0000 0.1373 0.2549
4.60 0.0000 0.1627 0.2775
4.62 0.0000 0.1914 0.2997
4.64 0.0001 0.2231 0.3230
4.66 0.0002 0.2576 0.3486
4.68 0.0005 0.2942 0.3776
4.70 0.0011 0.3325 0.4103
4.72 0.0024 0.3724 0.4466
4.74 0.0049 0.4145 0.4859
4.76 0.0095 0.4594 0.5279
4.78 0.0172 0.5079 0.5719
4.80 0.0298 0.5605 0.6175
4.82 0.0487 0.6169 0.6644
4.84 0.0758 0.6766 0.7125
4.86 0.1132 0.7388 0.7620
4.88 0.1624 0.8035 0.8134
4.90 0.2250 0.8707 0.8673
4.92 0.3021 0.9414 0.9245
4.94 0.3941 1.0163 0.9857
4.96 0.5008 1.0956 1.0517
4.98 0.6212 1.1783 1.1228
5.00 0.7540 1.2624 1.1995
5.02 0.8971 1.3455 1.2817
5.04 1.0481 1.4257 1.3685
5.06 1.2031 1.5020 1.4589
5.08 1.3563 1.5748 1.5511
5.10 1.4997 1.6458 1.6431
5.12 1.6243 1.7171 1.7330
5.14 1.7231 1.7907 1.8196
5.16 1.7932 1.8682 1.9021
5.18 1.8380 1.9506 1.9809
5.20 1.8664 2.0385 2.0570
5.22 1.8907 2.1322 2.1317
5.24 1.9232 2.2314 2.2064
5.26 1.9732 2.3350 2.2825
5.28 2.0461 2.4407 2.3614
5.30 2.1427 2.5455 2.4443
5.32 2.2604 2.6459 2.5317
5.34 2.3940 2.7388 2.6236
5.36 2.5363 2.8227 2.7188
5.38 2.6794 2.8975 2.8152
5.40 2.8154 2.9647 2.9105
5.42 2.9377 3.0269 3.0029
5.44 3.0430 3.0868 3.0916
5.46 3.1319 3.1469 3.1772
5.48 3.2088 3.2085 3.2610
5.50 3.2811 3.2724 3.3444
5.52 3.3566 3.3383 3.4282
5.54 3.4419 3.4056 3.5123
5.56 3.5404 3.4736 3.5954
5.58 3.6529 3.5414 3.6757
5.60 3.7782 3.6086 3.7509
5.62 3.9151 3.6750 3.8190
5.64 4.0629 3.7411 3.8777
5.66 4.2206 3.8074 3.9249
5.68 4.3846 3.8746 3.9588
5.70 4.5466 3.9428 3.9780
5.72 4.6935 4.0105 3.9821
5.74 4.8095 4.0750 3.9720
5.76 4.8813 4.1322 3.9503
5.78 4.9021 4.1771 3.9210
5.80 4.8754 4.2055 3.8886
5.82 4.8138 4.2143 3.8575
5.84 4.7360 4.2027 3.8308
5.86 4.6610 4.1721 3.8101
5.88 4.6030 4.1261 3.7949
5.90 4.5680 4.0697 3.7837
5.92 4.5518 4.0086 3.7744
5.94 4.5424 3.9480 3.7648
5.96 4.5235 3.8920 3.7532
5.98 4.4799 3.8428 3.7383
6.00 4.4029 3.8007 3.7191
6.02 4.2920 3.7641 3.6949
6.04 4.1550 3.7301 3.6655
6.06 4.0048 3.6958 3.6307
6.08 3.8550 3.6585 3.5908
6.10 3.7169 3.6168 3.5459
6.12 3.5970 3.5706 3.4967
6.14 3.4972 3.5207 3.4443
6.16 3.4157 3.4681 3.3899
6.18 3.3491 3.4137 3.3353
6.20 3.2935 3.3577 3.2825
6.22 3.2456 3.3000 3.2330
6.24 3.2030 3.2406 3.1875
6.26 3.1638 3.1798 3.1455
6.28 3.1260 3.1185 3.1057
6.30 3.0869 3.0581 3.0662
6.32 3.0428 2.9999 3.0260
6.34 2.9896 2.9452 2.9851
6.36 2.9244 2.8945 2.9450
6.38 2.8463 2.8478 2.9082
6.40 2.7578 2.8046 2.8771
6.42 2.6644 2.7639 2.8536
6.44 2.5740 2.7248 2.8375
6.46 2.4947 2.6863 2.8271
6.48 2.4329 2.6482 2.8193
6.50 2.3914 2.6110 2.8109
6.52 2.3683 2.5760 2.7994
6.54 2.3580 2.5451 2.7838
6.56 2.3528 2.5206 2.7648
6.58 2.3453 2.5042 2.7443
6.60 2.3305 2.4969 2.7245
6.62 2.3066 2.4986 2.7072
6.64 2.2754 2.5079 2.6937
6.66 2.2408 2.5232 2.6844
6.68 2.2074 2.5425 2.6792
6.70 2.1792 2.5646 2.6780
6.72 2.1585 2.5886 2.6806
6.74 2.1458 2.6145 2.6869
6.76 2.1409 2.6427 2.6968
6.78 2.1430 2.6729 2.7095
6.80 2.1515 2.7044 2.7241
6.82 2.1662 2.7357 2.7393
6.84 2.1872 2.7648 2.7539
```

Each is summed from zero, a row standing for 0.01 eV on either side, and the table gives the photon energy by which the area reaches each value. Areas are used since the mesh leaves spikes in the curve itself.

| Area under ε₂ from zero (eV) | Reached at rest by (eV) | At 300 K, pattern 1 (eV) | At 300 K, pattern 2 (eV) | Shift (meV) |
| --- | --- | --- | --- | --- |
| 0.01 | 4.893 | 4.567 | 4.483 | −368 ± 42 |
| 0.03 | 4.955 | 4.671 | 4.585 | −327 ± 43 |
| 0.1 | 5.046 | 4.828 | 4.768 | −248 ± 30 |
| 0.3 | 5.176 | 5.030 | 5.004 | −159 ± 13 |
| 1 | 5.471 | 5.367 | 5.359 | −108 ± 4 |
| 3 | 5.942 | 5.911 | 5.913 | −30 ± 1 |

The area in each window, in eV, shows how the motion changes the absorption there.

| Window (eV) | At rest | At 300 K |
| --- | --- | --- |
| 4.0 to 4.5 | 0.0000 | 0.0082 ± 0.0042 |
| 4.5 to 5.0 | 0.0577 | 0.2693 ± 0.0133 |
| 5.0 to 5.5 | 1.0370 | 1.1398 ± 0.0072 |
| 5.5 to 6.0 | 2.1677 | 1.9190 ± 0.0215 |
| 6.0 to 6.5 | 1.6225 | 1.6037 ± 0.0006 |

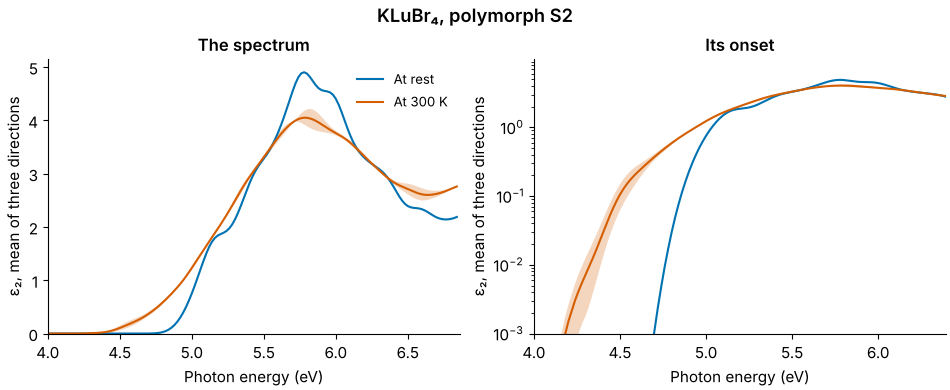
The imaginary part of the permittivity in a supercell of 48 atoms, at rest and displaced as at 300 K, on a linear and a logarithmic scale. The shading spans the two pairs of arrangements. Both curves have the same Gaussian smearing of 0.1 eV.

### Limits

The mesh's least gap at rest is 4.71 eV, against 4.70 eV at the wave vectors where the gap's shift is followed. A mesh this coarse can leave false peaks in either curve, and no finer one was tried.

The smallest areas can follow the smearing's tail and each arrangement's outermost levels, whose least gaps on the mesh are 4.28, 4.41, 4.26 and 4.46 eV. Those depend on the supercell's size, so these shifts aren't the gap's.

Electrons and holes don't interact, the gap is that of r²SCAN+rVV10, and spin–orbit coupling, thermal expansion and polar waves longer than the supercell are left out.

The bars are half the difference between two pairs of arrangements, and at least one in the last digit. They cover sampling alone, and two pairs can agree by chance.

The displacements are those of PET-MAD's harmonic phonons, and DFT's restoring work on them is 1.14 times the harmonic one.

### Wall time and hardware

VASP, r²SCAN+rVV10, self-consistent density and optical spectrum of a supercell of 48 atoms: a median of 10 min of wall time each (7 to 13 over 5 runs, to the nearest minute), on 60 virtual x86-64 CPUs of shared hosts, with one rank on each or on every other one
